# Powder patterns and thermal motion: CaNi5Sn3, polymorph S1

DFT here is VASP in r²SCAN+rVV10.

CaNi5Sn3 is treated as an alloy, with no charges.

The phonons here are calculated in the learned interatomic potential that was used for the structure search.

A powder pattern is how a laboratory would recognise the phase. The lines' places follow from the cell by Bragg's law, λ = 2d sin θ, and their strengths from the structure factor F = Σ f·exp(−2π² g·U·g)·exp(2πi g·r), summed over the atoms. Here g is the reciprocal vector of length 1/d, r an atom's place, U its tensor of mean square displacements, and f its scattering strength. For X-rays f starts at the atomic number and falls with sin θ/λ, and for neutrons it's a fixed length, which doesn't grow with the atomic number. Both come from standard tables for neutral, natural atoms. The wavelength is set to λ = 1.5406 Å (copper Kα₁) throughout.

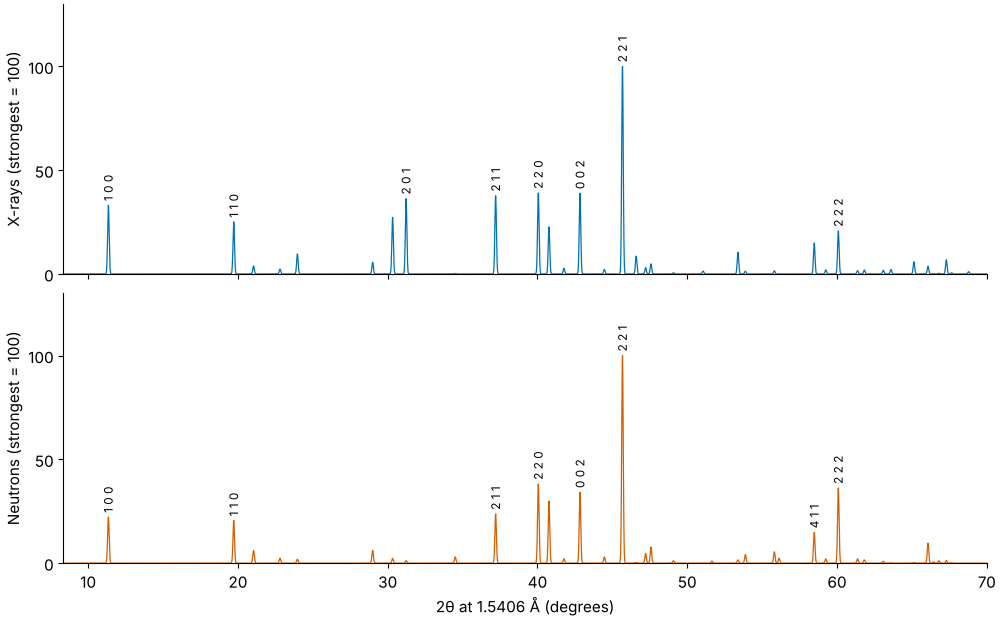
The calculated powder pattern of S1, for X-rays (top) and neutrons (bottom). Lines are given a full width of 0.12°, and some strong peaks are labelled, in the conventional cell of S1, by the reflection that adds the most at their top.

## Polymorph S1

DFT's static cell, in P-62m, has a = 8.961, b = 8.961 and c = 4.200 Å, with α = 90.0°, β = 90.0° and γ = 120.0°. The thermal strain comes from the learned potential's phonons in twelve strained cells. To first order it is the elastic compliance times Σ E·γ/V, where E is a mode's energy with its zero-point part, γ its Grüneisen tensor and V the volume. At 300 K that gives 0.40%, 0.40% and 0.45% along a, b and c. The cell then has a = 8.997, b = 8.997 and c = 4.219 Å, with α = 90.0°, β = 90.0° and γ = 120.0°, which is 1.3% larger in volume. The fractional coordinates are left as DFT's.

### Thermal motion

An atom of mass m has U = Σ E·e·e*/(m·ω²), averaged over the mesh's wave vectors and summed over the branches, where E is a mode's energy with its zero-point part and e the atom's part of its eigenvector. These come from the learned potential's harmonic phonons, on a mesh of 14×8×8. A finite mesh misses a little of the longest waves' motion. At 300 K the distinct sites have the following, in Å², with B = 8π²U for the mean.

| Element and Wyckoff letter | x | y | z | Least U | Middle | Greatest | Mean U | B |
| --- | --- | --- | --- | --- | --- | --- | --- | --- |
| Ca c | 0.3333 | 0.6667 | 0.0000 | 0.0084 | 0.0084 | 0.0101 | 0.0090 | 0.71 |
| Ni k | 0.8352 | 0.1718 | 0.5000 | 0.0056 | 0.0061 | 0.0085 | 0.0068 | 0.53 |
| Ni f | 0.6723 | 0.6723 | 0.0000 | 0.0056 | 0.0069 | 0.0069 | 0.0065 | 0.51 |
| Ni b | 0.0000 | 0.0000 | 0.5000 | 0.0079 | 0.0079 | 0.0148 | 0.0102 | 0.80 |
| Sn f | 0.0000 | 0.7909 | 0.0000 | 0.0053 | 0.0055 | 0.0110 | 0.0073 | 0.57 |
| Sn g | 0.5006 | 0.5006 | 0.5000 | 0.0047 | 0.0073 | 0.0074 | 0.0065 | 0.51 |

| T (K) | Mean U of Ca | Mean U of Ni | Mean U of Sn |
| --- | --- | --- | --- |
| 0 | 0.0027 | 0.0019 | 0.0013 |
| 100 | 0.0038 | 0.0029 | 0.0026 |
| 200 | 0.0063 | 0.0049 | 0.0047 |
| 300 | 0.0090 | 0.0070 | 0.0069 |
| 400 | 0.0118 | 0.0092 | 0.0091 |
| 600 | 0.0175 | 0.0137 | 0.0136 |
| 900 | 0.0260 | 0.0205 | 0.0203 |

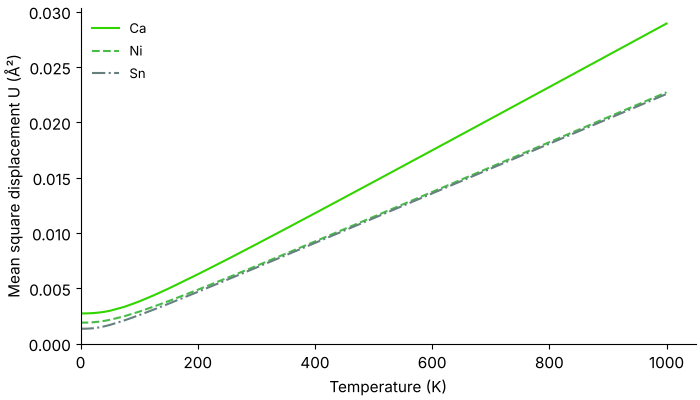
The harmonic mean square displacement along one direction in S1, averaged over directions and over each element's atoms. What remains at 0 K is zero-point motion.

### The strongest X-ray line, worked through

For 2 2 1, d = 1.9848 Å, so 2θ = 45.67° and sin θ/λ = 0.2519 per Å. Each element's sum is over its atoms in the calculated cell of 18, and holds their phases and thermal factors.

| Element | f (electrons) | Sum, real part | Imaginary part |
| --- | --- | --- | --- |
| Ca | 12.91 | 1.914 | 0.000 |
| Ni | 20.33 | −8.177 | −2.502 |
| Sn | 37.36 | −4.100 | −1.766 |

Adding f times each sum gives |F| = 317.0 electrons. The line's strength is |F|² times the number of equivalent reflections, 12, times the Lorentz and polarisation factor (1 + cos²2θ)/(sin²θ·cos θ) = 10.7. Neutrons have the same form without the factor 1 + cos²2θ.

### Lines

From 2θ = 3.1° to 70°, 38 distinct reflections reach 1% of the strongest for X-rays or for neutrons. Reflections that overlap are listed apart.

| h k l | d (Å) | 2θ (°) | Equivalents | X-ray F (electrons) | X-ray strength (strongest = 100) | Neutron F (fm) | Neutron strength (strongest = 100) |
| --- | --- | --- | --- | --- | --- | --- | --- |
| 1 0 0 | 7.7917 | 11.35 | 6 | 59.5 | 33.1 | 18.9 | 22.2 |
| 1 1 0 | 4.4985 | 19.72 | 6 | 91.1 | 25.1 | 31.4 | 20.6 |
| 0 0 1 | 4.2186 | 21.04 | 2 | 66.3 | 3.9 | 31.5 | 6.1 |
| 2 0 0 | 3.8958 | 22.81 | 6 | 32.2 | 2.3 | 12.3 | 2.4 |
| 1 0 1 | 3.7097 | 23.97 | 12 | 48.9 | 9.6 | 8.1 | 1.9 |
| 1 1 1 | 3.0772 | 28.99 | 12 | 45.7 | 5.6 | 17.6 | 6.2 |
| 2 1 0 | 2.9450 | 30.33 | 12 | 105.4 | 27.3 | 11.2 | 2.3 |
| 2 0 1 | 2.8621 | 31.23 | 12 | 125.5 | 36.3 | 8.3 | 1.2 |
| 3 0 0 | 2.5972 | 34.51 | 6 | 16.3 | 0.2 | 20.7 | 3.1 |
| 2 1 1 | 2.4148 | 37.20 | 24 | 109.4 | 37.7 | 30.8 | 23.7 |
| 2 2 0 | 2.2493 | 40.05 | 6 | 241.6 | 39.0 | 83.4 | 38.1 |
| 3 0 1 | 2.2117 | 40.77 | 12 | 132.9 | 22.7 | 53.1 | 29.9 |
| 3 1 0 | 2.1610 | 41.76 | 12 | 47.0 | 2.7 | 14.4 | 2.1 |
| 0 0 2 | 2.1093 | 42.84 | 2 | 450.4 | 38.9 | 145.2 | 34.2 |
| 1 0 2 | 2.0360 | 44.46 | 12 | 45.5 | 2.2 | 18.2 | 3.0 |
| 2 2 1 | 1.9848 | 45.67 | 12 | 317.0 | 100.0 | 107.2 | 100.0 |
| 4 0 0 | 1.9479 | 46.59 | 6 | 134.4 | 8.6 | 8.5 | 0.3 |
| 3 1 1 | 1.9234 | 47.22 | 24 | 40.6 | 3.0 | 16.8 | 4.6 |
| 1 1 2 | 1.9098 | 47.58 | 12 | 73.2 | 4.9 | 31.0 | 7.8 |
| 2 0 2 | 1.8549 | 49.07 | 12 | 26.2 | 0.6 | 12.4 | 1.2 |
| 3 2 0 | 1.7875 | 51.05 | 12 | 43.0 | 1.4 | 2.2 | 0.0 |
| 4 0 1 | 1.7685 | 51.64 | 12 | 3.4 | 0.0 | 11.9 | 1.0 |
| 2 1 2 | 1.7148 | 53.38 | 24 | 86.5 | 10.5 | 10.9 | 1.6 |
| 4 1 0 | 1.7003 | 53.88 | 12 | 44.0 | 1.3 | 25.2 | 4.2 |
| 3 2 1 | 1.6459 | 55.81 | 24 | 34.5 | 1.5 | 21.0 | 5.5 |
| 3 0 2 | 1.6373 | 56.13 | 12 | 10.5 | 0.1 | 19.7 | 2.4 |
| 4 1 1 | 1.5770 | 58.48 | 24 | 114.4 | 14.9 | 35.7 | 14.8 |
| 5 0 0 | 1.5583 | 59.25 | 6 | 84.0 | 1.9 | 26.6 | 2.0 |
| 2 2 2 | 1.5386 | 60.09 | 12 | 197.0 | 20.7 | 80.6 | 36.2 |
| 3 1 2 | 1.5095 | 61.37 | 24 | 39.5 | 1.6 | 13.8 | 2.1 |
| 3 3 0 | 1.4995 | 61.82 | 6 | 87.5 | 1.9 | 24.0 | 1.5 |
| 4 2 0 | 1.4725 | 63.08 | 12 | 60.3 | 1.7 | 13.2 | 0.9 |
| 5 0 1 | 1.4618 | 63.60 | 12 | 67.4 | 2.1 | 6.9 | 0.2 |
| 4 0 2 | 1.4310 | 65.13 | 12 | 114.6 | 5.9 | 8.0 | 0.3 |
| 3 3 1 | 1.4129 | 66.08 | 12 | 92.6 | 3.7 | 44.7 | 9.7 |
| 5 1 0 | 1.3994 | 66.79 | 12 | 27.3 | 0.3 | 15.6 | 1.2 |
| 4 2 1 | 1.3902 | 67.29 | 24 | 90.5 | 6.8 | 11.6 | 1.3 |
| 3 2 2 | 1.3637 | 68.79 | 24 | 37.3 | 1.1 | 2.1 | 0.0 |

## Limits

Texture, absorption, anomalous scattering and diffuse scattering are left out.
